# Polymorphs under pressure: Y3Ga5B8O24, polymorph F1

DFT here is VASP in r²SCAN+rVV10.

The nominal charges in Y3Ga5B8O24 are Y +3, Ga +3, B +3 and O -2.

## The polymorphs of Y3Ga5B8O24 under pressure

Pressure favours the denser polymorph, since its free energy rises at a rate equal to its volume. All are counted from F1, which has the lowest free energy at 300 K among those calculated in DFT, though it need not have the lowest static energy. To first order, one that lies ΔF above it and differs in volume by ΔV overtakes it at P = −ΔF/ΔV, where one GPa times one Å³ is 6.2415 meV. The static energy ΔE gives a second estimate, without vibrations or the orderings' entropy.

No new runs are needed for this. A static energy is that of the polymorph's lowest state, as it was relaxed for the ranking in r²SCAN+rVV10, with no spin–orbit coupling, and a volume is the mean over its states by their shares at 300 K. The free energies are those of the polymorphs' ranking, which adds the learned potential's harmonic vibrations and the orderings' entropy to DFT's energies. A relaxation settles a volume only roughly, so a ΔV within a chosen 0.5%, here 0.048 Å³/atom, is taken to leave the crossing unresolved.

| polymorph | volume (Å³/atom) | ΔV (Å³/atom) | ΔF at 300 K (meV/atom) | static ΔE (meV/atom) | crossing at 300 K (GPa) | static crossing (GPa) |
| --- | --- | --- | --- | --- | --- | --- |
| F1 | 9.689 | 0.000 | 0.00 | 0.00 | — | — |
| F2 | 9.963 | +0.274 | +13.54 | +16.40 | none | none |
| S39 | 9.881 | +0.192 | +30.44 | +32.19 | none | none |

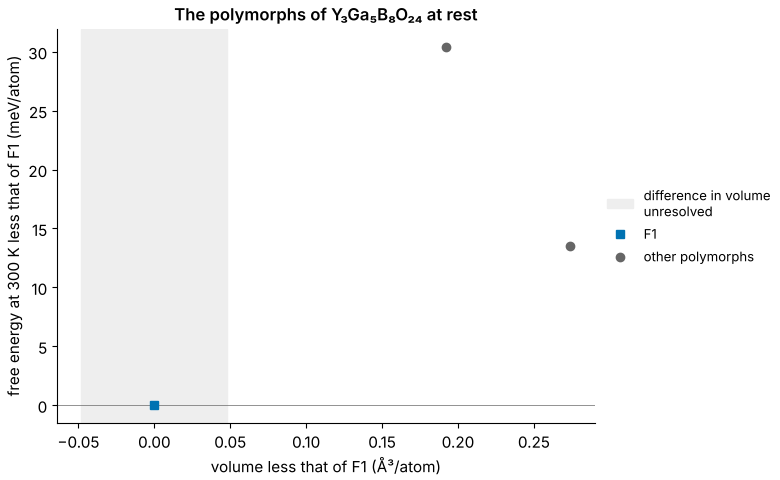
Each polymorph's free energy at 300 K against its static volume, both counted from those of F1. Pressure favours the points to the left.

First order neglects that two polymorphs may compress differently, so it holds only at a pressure that is small beside the bulk modulus. That of F1 is 182.4 GPa, and the order is followed to a fifth of it, 36.5 GPa. No polymorph that is more than 0.5% denser overtakes F1 at 300 K up to 36.5 GPa.

### How far to trust it

The thermal terms are the learned potential's and harmonic, which is poor for a polymorph with soft modes, and nothing here measures their error. The volumes are static ones at rest, so thermal expansion is left out. Only polymorphs that were calculated in DFT are compared, so a denser one that is high at rest would be missed, and so would decomposition into other compounds.
